# Field gradients at the nuclei: LuTa3SeBr22, polymorph S2

The nominal charges in LuTa3SeBr22 are Lu +3, Ta +5, Se +4 and Br -1.

A nucleus with a spin above 1/2 isn't spherical, so its energy depends on its direction in the gradient of the electric field at its site. That gradient is a traceless tensor, zero at a cubic site, and comes mostly from the atom's own p and d electrons close to the nucleus. It is therefore a sensitive mark of how a site is bonded. Its principal values are ordered so that |Vxx| ≤ |Vyy| ≤ |Vzz|, and it is described by Vzz and the asymmetry η = |Vxx − Vyy|/|Vzz|. The sign of Vzz means little where η is near 1.

VASP finds the tensor from the all-electron density that the PAW method rebuilds inside each atom. The structures are held as they were relaxed in r²SCAN+rVV10, and the dispersion term, which hardly touches the density, is left out here. Each run is made in r²SCAN and again in LAK, a meta-GGA of another design, and the difference is the error bar. Each functional has its own zero of total energy, so the two energies can't be compared. The bar shows how far a value hangs on the functional, and leaves out the error of the structure, vibrations and spin–orbit coupling. Like atoms' values are averaged. A gradient under 0.005×10²¹ V/m² is within the numerical noise, and gets no η or coupling.

The coupling C_Q = eQVzz/h sets the levels of H = h C_Q [3Iz² − I(I + 1) + η(Ix² − Iy²)]/(4I(2I − 1)), whose transitions in no magnetic field are the lines of quadrupole resonance. Nuclear constants, which are inputs: ⁷⁹Br, spin 3/2, Q = 308.7 mb; ¹⁷⁵Lu, spin 7/2, Q = 3490 mb; ¹⁸¹Ta, spin 7/2, Q = 3170 mb. The usual NMR nuclei of Se have no quadrupole moment, so their gradients split no NMR line.

Polymorph S2 has the space group P1 and 27 atoms in its cell.

For reference, TaBr5, TaSeBr9 and LuBr3 are relaxed in the same way and put through the same calculation. They made up the lowest mixture of competing phases at 0 K in the learned potential of the structure search. DFT may favour another mixture, so a sample that split could hold other phases, with other spectra.

## LuTa3SeBr22, polymorph S2

Within 0.02 Å its space group is P1, and its cell of 27 atoms has these vectors in Å, which fix x, y and z: a₁ = (6.5928, 0.0079, -0.0012); a₂ = (3.2228, 6.4379, 0.0031); a₃ = (0.1009, -0.0057, 19.9078). Each atom's number in VASP's tables for this cell (a supercell has its own), its site and its fractional coordinates are:

```
  1 Se1   0.53572 0.52350 0.07785
  2 Br1   0.41379 0.11890 0.92562
  3 Br2   0.20724 0.85079 0.15445
  4 Br3   0.45179 0.29151 0.61759
  5 Br4   0.47509 0.95575 0.75021
  6 Br5   0.05433 0.86815 0.66448
  7 Br6   0.66543 0.94028 0.26227
  8 Br7   0.31138 0.66895 0.97937
  9 Br8   0.32168 0.30815 0.11392
 10 Br9   0.57207 0.76635 0.58026
 11 Br10  0.09598 0.01164 0.34541
 12 Br11  0.38281 0.46137 0.79387
 13 Br12  0.77081 0.38761 0.20113
 14 Br13  0.02139 0.21717 0.53371
 15 Br14  0.69928 0.58841 0.39075
 16 Br15  0.83078 0.23434 0.02229
 17 Br16  0.12650 0.66671 0.47860
 18 Br17  0.86409 0.56550 0.87806
 19 Br18  0.20522 0.49747 0.30607
 20 Br19  0.98799 0.03580 0.84403
 21 Br20  0.95938 0.37260 0.70946
 22 Br21  0.74177 0.76155 0.06742
 23 Br22  0.58375 0.10977 0.43419
 24 Lu1   0.98347 0.62846 0.18742
 25 Ta1   0.26133 0.06509 0.63010
 26 Ta2   0.17535 0.26593 0.82885
 27 Ta3   0.89009 0.81496 0.38112
```

| Site | Atoms in the cell | Neighbours (within 1.2 times either atom's nearest, as they are or scaled by covalent radii, with no atom but hydrogen between; a cation among anions lists only those) |
| --- | --- | --- |
| Se1 | 1 | 6 Br at 2.39–2.84 Å |
| Br1 | 1 | 1 Ta at 2.41 Å |
| Br2 | 1 | 1 Lu at 2.70 Å; 1 Se at 2.82 Å |
| Br3 | 1 | 1 Ta at 2.48 Å |
| Br4 | 1 | 2 Ta at 2.71 Å |
| Br5 | 1 | 1 Ta at 2.46 Å |
| Br6 | 1 | 1 Lu at 2.72 Å; 1 Ta at 2.73 Å |
| Br7 | 1 | 1 Se at 2.40 Å |
| Br8 | 1 | 1 Se at 2.62 Å; 1 Lu at 2.79 Å |
| Br9 | 1 | 1 Ta at 2.42 Å |
| Br10 | 1 | 1 Ta at 2.46 Å |
| Br11 | 1 | 1 Ta at 2.46 Å |
| Br12 | 1 | 1 Lu at 2.69 Å; 1 Se at 2.84 Å |
| Br13 | 1 | 1 Ta at 2.42 Å |
| Br14 | 1 | 1 Ta at 2.47 Å |
| Br15 | 1 | 1 Se at 2.39 Å |
| Br16 | 1 | 1 Ta at 2.42 Å |
| Br17 | 1 | 1 Ta at 2.42 Å |
| Br18 | 1 | 1 Lu at 2.72 Å; 1 Ta at 2.74 Å |
| Br19 | 1 | 1 Ta at 2.49 Å |
| Br20 | 1 | 2 Ta at 2.70–2.72 Å |
| Br21 | 1 | 1 Se at 2.63 Å; 1 Lu at 2.80 Å |
| Br22 | 1 | 1 Ta at 2.42 Å |
| Lu1 | 1 | 6 Br at 2.69–2.80 Å |
| Ta1 | 1 | 6 Br at 2.42–2.72 Å |
| Ta2 | 1 | 6 Br at 2.41–2.71 Å |
| Ta3 | 1 | 6 Br at 2.42–2.74 Å |

The main run is in r²SCAN, on a 4×4×2 mesh of k-points. Its settings, its last cycles and its gradients are:

```
ENCUT = 600
LASPH = True
EDIFF = 5.4e-06
ISMEAR = 0
SIGMA = 0.03
METAGGA = R2SCAN
LEFG = True

       N       E                     dE             d eps       ncg     rms          rms(c)
DAV:   7    -0.525685384772E+03   -0.38587E-04   -0.67827E-04  8568   0.113E-01    0.855E-02
DAV:   8    -0.525685419096E+03   -0.34325E-04   -0.11504E-04  7856   0.421E-02    0.645E-02
DAV:   9    -0.525685414954E+03    0.41426E-05   -0.21250E-05  5440   0.144E-02
   1 F= -.52568541E+03 E0= -.52568541E+03  d E =-.147353E-26

Electric field gradients (V/A^2)
---------------------------------------------------------------------
 ion       V_xx      V_yy      V_zz      V_xy      V_xz      V_yz
---------------------------------------------------------------------
   1      40.730    14.791   -55.521    19.198    -8.399   -24.588
   2     -71.948   -44.301   116.249   -84.990    90.396   -35.936
   3      -0.828    72.922   -72.094   -31.866  -108.960   138.370
   4      84.944   -10.959   -73.985   116.965   -56.985   -32.836
   5    -154.896    -8.003   162.900  -171.019    63.920    68.520
   6      84.388    -2.721   -81.667   121.856   -25.393   -19.024
   7    -106.506   -50.490   156.996  -125.703    89.763   -19.277
   8    -152.742  -188.803   341.545  -165.835   364.947  -355.229
   9     176.594    -1.966  -174.627   236.197  -205.108   -29.279
  10     -71.525    58.955    12.570  -115.146   -26.050    93.188
  11      86.799     1.570   -88.369   124.753   -29.276   -20.839
  12      81.567    -2.882   -78.685   121.833   -27.512   -20.076
  13      -3.218  -101.608   104.826    26.887   110.028  -115.116
  14     -73.848   -41.339   115.187   -83.845    90.404   -44.452
  15      88.423    -8.068   -80.356   121.972   -50.844   -37.924
  16    -145.288   301.502  -156.214  -334.526  -216.497   385.066
  17     -64.273   -47.940   112.213   -69.521    94.356   -58.338
  18     -68.929    60.306     8.622  -110.940   -24.284    96.184
  19    -115.776    44.573    71.204  -148.806    -2.792   100.848
  20      78.013    -7.212   -70.801   118.832   -56.780   -43.536
  21    -147.257   -14.473   161.730  -167.831    60.702    67.095
  22     179.304   -44.110  -135.194   301.947    34.477   -73.054
  23     -65.232    60.295     4.937  -108.080   -35.030    97.830
  24     -50.799    26.815    23.985   -80.107    26.581     1.081
  25    -115.421   -16.398   131.819  -114.366    38.855    61.694
  26    -104.309   -15.075   119.384  -107.255    38.832    64.316
  27    -116.147   -14.956   131.102  -117.427    38.645    57.855
```

For an error bar it is repeated in LAK, on a 4×4×2 mesh of k-points. Its settings, its last cycles and its gradients are:

```
ENCUT = 600
LASPH = True
EDIFF = 5.4e-06
ISMEAR = 0
SIGMA = 0.03
METAGGA = LAK
LEFG = True

       N       E                     dE             d eps       ncg     rms          rms(c)
DAV:  14     0.561518183950E+03   -0.16894E-04   -0.25528E-04  6384   0.656E-02    0.351E-01
DAV:  15     0.561518168300E+03   -0.15649E-04   -0.62173E-05  7160   0.238E-02    0.101E-01
DAV:  16     0.561518163182E+03   -0.51188E-05   -0.21363E-06  3424   0.631E-03
   1 F= 0.56151816E+03 E0= 0.56151816E+03  d E =-.119201E-29

Electric field gradients (V/A^2)
---------------------------------------------------------------------
 ion       V_xx      V_yy      V_zz      V_xy      V_xz      V_yz
---------------------------------------------------------------------
   1      45.427    18.199   -63.626    22.403    -9.413   -28.838
   2     -71.294   -46.348   117.642   -86.357    93.171   -40.689
   3       2.408    66.689   -69.097   -26.607  -105.411   129.991
   4      88.029   -10.256   -77.773   121.257   -56.818   -33.795
   5    -152.141    -7.779   159.919  -167.651    62.422    68.118
   6      88.200    -4.063   -84.137   125.614   -28.404   -20.214
   7    -105.304   -49.961   155.264  -123.736    87.841   -17.605
   8    -152.997  -187.842   340.839  -169.742   366.301  -356.102
   9     174.990    -5.238  -169.752   232.720  -204.863   -30.879
  10     -70.744    62.866     7.879  -117.258   -28.342    95.950
  11      89.427    -0.274   -89.153   128.268   -32.137   -22.030
  12      85.699    -4.002   -81.697   125.340   -30.540   -21.557
  13       0.151   -97.814    97.663    29.137   104.476  -108.686
  14     -72.932   -43.452   116.384   -85.037    93.649   -48.930
  15      90.319    -8.157   -82.162   126.150   -50.487   -37.388
  16    -145.352   304.081  -158.729  -337.909  -216.530   385.347
  17     -63.330   -49.926   113.255   -70.997    97.378   -62.255
  18     -68.384    64.307     4.077  -113.268   -26.351    98.979
  19    -114.187    42.878    71.309  -145.368    -2.866    99.054
  20      80.913    -6.567   -74.346   122.963   -56.466   -44.358
  21    -144.944   -14.545   159.488  -164.560    60.070    65.826
  22     177.007   -43.787  -133.220   298.154    36.425   -69.165
  23     -64.348    63.870     0.477  -110.022   -37.192   100.761
  24     -55.136    28.495    26.640   -87.991    29.182     1.456
  25    -123.454   -17.407   140.861  -121.951    41.231    66.062
  26    -111.345   -16.000   127.345  -114.296    41.233    68.817
  27    -124.237   -15.682   139.919  -125.476    41.202    61.793
```

At Ta3, atom 27 of the table, the tensor's principal values are 54.44, 151.27 and -205.71 V/Å². As 1 V/Å² is 10²⁰ V/m², Vzz = -20.571×10²¹ V/m², and η = |5.444 − (15.127)|/20.571 = 0.47. Its coupling is C_Q = eQVzz/h = 0.02418 × (3170) × (-20.571) = -1576.758 MHz.

| Site | Atoms | Vzz (10²¹ V/m²) | η |
| --- | --- | --- | --- |
| Se1 | 1 | -6.332 ± 0.949 | 0.72 ± 0.01 |
| Br1 | 1 | +17.353 ± 0.580 | 0.77 ± 0.04 |
| Br2 | 1 | +19.559 ± 1.280 | 0.95 ± 0.05 |
| Br3 | 1 | +18.034 ± 0.589 | 0.05 ± 0.01 |
| Br4 | 1 | -28.610 ± 0.534 | 0.31 ± <0.01 |
| Br5 | 1 | +17.417 ± 0.631 | 0.02 ± <0.01 |
| Br6 | 1 | -21.676 ± 0.290 | 0.84 ± 0.01 |
| Br7 | 1 | +70.645 ± 0.247 | 0.06 ± 0.01 |
| Br8 | 1 | +40.112 ± 0.377 | 0.47 ± 0.01 |
| Br9 | 1 | +17.925 ± 0.566 | 0.60 ± 0.05 |
| Br10 | 1 | +18.081 ± 0.516 | 0.03 ± 0.01 |
| Br11 | 1 | +17.290 ± 0.643 | 0.04 ± 0.01 |
| Br12 | 1 | +19.877 ± 1.211 | 0.85 ± 0.05 |
| Br13 | 1 | +17.705 ± 0.594 | 0.70 ± 0.04 |
| Br14 | 1 | +18.640 ± 0.453 | 0.04 ± 0.01 |
| Br15 | 1 | +70.649 ± 0.351 | 0.09 ± <0.01 |
| Br16 | 1 | +18.249 ± 0.548 | 0.45 ± 0.03 |
| Br17 | 1 | +17.850 ± 0.577 | 0.56 ± 0.04 |
| Br18 | 1 | -21.388 ± 0.401 | 0.85 ± <0.01 |
| Br19 | 1 | +18.187 ± 0.547 | 0.03 ± 0.01 |
| Br20 | 1 | -27.894 ± 0.482 | 0.32 ± <0.01 |
| Br21 | 1 | +38.990 ± 0.517 | 0.51 ± <0.01 |
| Br22 | 1 | +18.196 ± 0.546 | 0.44 ± 0.04 |
| Lu1 | 1 | -10.517 ± 1.017 | 0.53 ± 0.01 |
| Ta1 | 1 | -20.379 ± 1.372 | 0.51 ± <0.01 |
| Ta2 | 1 | -19.096 ± 1.265 | 0.52 ± <0.01 |
| Ta3 | 1 | -20.571 ± 1.406 | 0.47 ± <0.01 |

| Site | Nucleus | C_Q (MHz) | Lines with no applied or hyperfine field (MHz) |
| --- | --- | --- | --- |
| Br1 | ⁷⁹Br | +129.5 ± 4.3 | 70.8 |
| Br2 | ⁷⁹Br | +146.0 ± 9.6 | 83.2 |
| Br3 | ⁷⁹Br | +134.6 ± 4.4 | 67.3 |
| Br4 | ⁷⁹Br | -213.6 ± 4.0 | 108.4 |
| Br5 | ⁷⁹Br | +130.0 ± 4.7 | 65.0 |
| Br6 | ⁷⁹Br | -161.8 ± 2.2 | 89.9 |
| Br7 | ⁷⁹Br | +527.3 ± 1.8 | 263.8 |
| Br8 | ⁷⁹Br | +299.4 ± 2.8 | 155.1 |
| Br9 | ⁷⁹Br | +133.8 ± 4.2 | 70.8 |
| Br10 | ⁷⁹Br | +135.0 ± 3.9 | 67.5 |
| Br11 | ⁷⁹Br | +129.1 ± 4.8 | 64.5 |
| Br12 | ⁷⁹Br | +148.4 ± 9.0 | 82.6 |
| Br13 | ⁷⁹Br | +132.2 ± 4.4 | 71.3 |
| Br14 | ⁷⁹Br | +139.1 ± 3.4 | 69.6 |
| Br15 | ⁷⁹Br | +527.3 ± 2.6 | 264.0 |
| Br16 | ⁷⁹Br | +136.2 ± 4.1 | 70.4 |
| Br17 | ⁷⁹Br | +133.2 ± 4.3 | 70.0 |
| Br18 | ⁷⁹Br | -159.6 ± 3.0 | 88.9 |
| Br19 | ⁷⁹Br | +135.8 ± 4.1 | 67.9 |
| Br20 | ⁷⁹Br | -208.2 ± 3.6 | 105.9 |
| Br21 | ⁷⁹Br | +291.0 ± 3.9 | 151.7 |
| Br22 | ⁷⁹Br | +135.8 ± 4.1 | 70.1 |
| Lu1 | ¹⁷⁵Lu | -887.5 ± 85.8 | 108.3, 116.7, 184.7 |
| Ta1 | ¹⁸¹Ta | -1562.0 ± 105.2 | 187.5, 205.8, 325.6 |
| Ta2 | ¹⁸¹Ta | -1463.7 ± 96.9 | 177.5, 192.6, 304.8 |
| Ta3 | ¹⁸¹Ta | -1576.8 ± 107.8 | 179.8, 209.2, 330.1 |

## TaBr5, a competing phase

Within 0.02 Å its space group is Pnma, and its cell of 48 atoms has these vectors in Å, which fix x, y and z: a₁ = (0.0000, 0.0000, 6.1583); a₂ = (12.9502, 0.0000, 0.0000); a₃ = (0.0000, 18.6911, 0.0000). Each atom's number in VASP's tables for this cell (a supercell has its own), its site and its fractional coordinates are:

```
  1 Br1   0.23615 0.21965 0.34846
  2 Br2   0.24003 0.70814 0.94346
  3 Br3   0.75364 0.04169 0.94288
  4 Br4   0.72431 0.79697 0.25000
  5 Br5   0.77445 0.53022 0.34863
  6 Br1   0.73615 0.28035 0.84846
  7 Br6   0.23571 0.45327 0.25000
  8 Br4   0.22431 0.70303 0.75000
  9 Br1   0.26385 0.71965 0.34846
 10 Br2   0.24003 0.70814 0.55654
 11 Br5   0.22555 0.46978 0.65137
 12 Br3   0.25364 0.45831 0.05712
 13 Br2   0.74002 0.79186 0.44346
 14 Br3   0.24636 0.95831 0.05712
 15 Br2   0.25997 0.20814 0.55654
 16 Br2   0.74002 0.79186 0.05654
 17 Br5   0.72555 0.03022 0.34863
 18 Br2   0.75998 0.29186 0.44346
 19 Br5   0.72555 0.03022 0.15137
 20 Br3   0.75364 0.04169 0.55712
 21 Br4   0.27569 0.20303 0.75000
 22 Br2   0.75998 0.29186 0.05654
 23 Br3   0.74636 0.54169 0.94288
 24 Br4   0.77569 0.29697 0.25000
 25 Br3   0.24636 0.95831 0.44288
 26 Br1   0.73615 0.28035 0.65154
 27 Br3   0.74636 0.54169 0.55712
 28 Br5   0.27445 0.96978 0.65137
 29 Br1   0.76385 0.78035 0.84846
 30 Br3   0.25364 0.45831 0.44288
 31 Br6   0.26429 0.95327 0.25000
 32 Br6   0.73571 0.04673 0.75000
 33 Br1   0.26385 0.71965 0.15154
 34 Br5   0.22555 0.46978 0.84863
 35 Br5   0.77445 0.53022 0.15137
 36 Br5   0.27445 0.96978 0.84863
 37 Br6   0.76429 0.54673 0.75000
 38 Br1   0.76385 0.78035 0.65154
 39 Br2   0.25997 0.20814 0.94346
 40 Br1   0.23615 0.21965 0.15154
 41 Ta1   0.99398 0.62489 0.63924
 42 Ta1   0.99398 0.62489 0.86076
 43 Ta1   0.50602 0.12489 0.63924
 44 Ta1   0.49398 0.87511 0.36076
 45 Ta1   0.49398 0.87511 0.13924
 46 Ta1   0.50602 0.12489 0.86076
 47 Ta1   0.00602 0.37511 0.13924
 48 Ta1   0.00602 0.37511 0.36076
```

| Site | Atoms in the cell | Neighbours (within 1.2 times either atom's nearest, as they are or scaled by covalent radii, with no atom but hydrogen between; a cation among anions lists only those) |
| --- | --- | --- |
| Br1 | 8 | 1 Ta at 2.47 Å |
| Br2 | 8 | 1 Ta at 2.42 Å |
| Br3 | 8 | 1 Ta at 2.42 Å |
| Br4 | 4 | 2 Ta at 2.71 Å |
| Br5 | 8 | 1 Ta at 2.47 Å |
| Br6 | 4 | 2 Ta at 2.70 Å |
| Ta1 | 8 | 6 Br at 2.42–2.71 Å |

The main run is in r²SCAN, on a 4×2×2 mesh of k-points. Its settings, its last cycles and its gradients are:

```
ENCUT = 600
LASPH = True
EDIFF = 9.6e-06
ISMEAR = 0
SIGMA = 0.03
METAGGA = R2SCAN
LEFG = True

       N       E                     dE             d eps       ncg     rms          rms(c)
DAV:   6    -0.990792675410E+03    0.56101E-04   -0.38679E-03  6200   0.121E-01    0.640E-01
DAV:   7    -0.990792611908E+03    0.63502E-04   -0.56551E-04  6728   0.556E-02    0.547E-01
DAV:   8    -0.990792620035E+03   -0.81275E-05   -0.63707E-05  5912   0.222E-02
   1 F= -.99079262E+03 E0= -.99079262E+03  d E =-.500151E-12

Electric field gradients (V/A^2)
---------------------------------------------------------------------
 ion       V_xx      V_yy      V_zz      V_xy      V_xz      V_yz
---------------------------------------------------------------------
   1      87.869   -87.202    -0.666   -12.850  -124.754     9.345
   2     -72.771    72.881    -0.109    61.852    97.140    83.285
   3     -71.301    71.212     0.088   -61.048   -97.536    86.008
   4    -154.571   185.908   -31.338    -0.000  -180.417     0.000
   5      88.168   -88.489     0.321    12.749  -124.517   -10.463
   6      87.869   -87.202    -0.666    12.850   124.754     9.345
   7    -152.668   184.561   -31.892    -0.000   177.843    -0.000
   8    -154.571   185.908   -31.338    -0.000   180.417     0.000
   9      87.869   -87.202    -0.666   -12.850   124.754    -9.345
  10     -72.771    72.881    -0.109   -61.852    97.140   -83.285
  11      88.168   -88.489     0.321    12.749  -124.517   -10.463
  12     -71.301    71.212     0.088   -61.048    97.536   -86.008
  13     -72.771    72.881    -0.109   -61.852   -97.140    83.285
  14     -71.301    71.212     0.088   -61.048   -97.536    86.008
  15     -72.771    72.881    -0.109   -61.852   -97.140    83.285
  16     -72.771    72.881    -0.109    61.852   -97.140   -83.285
  17      88.168   -88.489     0.321    12.749   124.517    10.463
  18     -72.771    72.881    -0.109   -61.852    97.140   -83.285
  19      88.168   -88.489     0.321   -12.749   124.517   -10.463
  20     -71.301    71.212     0.088    61.048   -97.536   -86.008
  21    -154.571   185.908   -31.338    -0.000  -180.417    -0.000
  22     -72.771    72.881    -0.109    61.852    97.140    83.285
  23     -71.301    71.212     0.088   -61.048    97.536   -86.008
  24    -154.571   185.908   -31.338     0.000   180.417     0.000
  25     -71.301    71.212     0.088    61.048   -97.536   -86.008
  26      87.869   -87.202    -0.666   -12.850   124.754    -9.345
  27     -71.301    71.212     0.088    61.048    97.536    86.008
  28      88.168   -88.489     0.321    12.749   124.517    10.463
  29      87.869   -87.202    -0.666    12.850  -124.754    -9.345
  30     -71.301    71.212     0.088    61.048    97.536    86.008
  31    -152.668   184.561   -31.892    -0.000  -177.843    -0.000
  32    -152.668   184.561   -31.892    -0.000  -177.843     0.000
  33      87.869   -87.202    -0.666    12.850   124.754     9.345
  34      88.168   -88.489     0.321   -12.749  -124.517    10.463
  35      88.168   -88.489     0.321   -12.749  -124.517    10.463
  36      88.168   -88.489     0.321   -12.749   124.517   -10.463
  37    -152.668   184.561   -31.892    -0.000   177.843    -0.000
  38      87.869   -87.202    -0.666   -12.850  -124.754     9.345
  39     -72.771    72.881    -0.109    61.852   -97.140   -83.285
  40      87.869   -87.202    -0.666    12.850  -124.754    -9.345
  41    -109.691   139.867   -30.177     0.868   110.565     1.043
  42    -109.691   139.867   -30.177    -0.868   110.565    -1.043
  43    -109.691   139.867   -30.177     0.868  -110.565    -1.043
  44    -109.691   139.867   -30.177     0.868  -110.565    -1.043
  45    -109.691   139.867   -30.177    -0.868  -110.565     1.043
  46    -109.691   139.867   -30.177    -0.868  -110.565     1.043
  47    -109.691   139.867   -30.177    -0.868   110.565    -1.043
  48    -109.691   139.867   -30.177     0.868   110.565     1.043
```

For an error bar it is repeated in LAK, on a 4×2×2 mesh of k-points. Its settings, its last cycles and its gradients are:

```
ENCUT = 600
LASPH = True
EDIFF = 9.6e-06
ISMEAR = 0
SIGMA = 0.03
METAGGA = LAK
LEFG = True

       N       E                     dE             d eps       ncg     rms          rms(c)
DAV:   9     0.100898924464E+04   -0.12747E-03   -0.46479E-04  6552   0.517E-02    0.545E-01
DAV:  10     0.100898919683E+04   -0.47803E-04   -0.16956E-04  6392   0.318E-02    0.432E-01
DAV:  11     0.100898918769E+04   -0.91447E-05   -0.22533E-05  3840   0.177E-02
   1 F= 0.10089892E+04 E0= 0.10089892E+04  d E =-.504722E-14

Electric field gradients (V/A^2)
---------------------------------------------------------------------
 ion       V_xx      V_yy      V_zz      V_xy      V_xz      V_yz
---------------------------------------------------------------------
   1      91.205   -91.169    -0.036   -11.342  -128.188     8.084
   2     -72.060    71.245     0.815    65.125    98.447    88.058
   3     -70.561    69.528     1.033   -64.280   -99.205    91.326
   4    -151.917   183.957   -32.041    -0.000  -177.511     0.000
   5      91.425   -92.223     0.798    11.308  -128.306    -9.125
   6      91.205   -91.169    -0.036    11.342   128.188     8.084
   7    -150.244   182.710   -32.466     0.000   175.162    -0.000
   8    -151.917   183.957   -32.041     0.000   177.511     0.000
   9      91.205   -91.169    -0.036   -11.342   128.188    -8.084
  10     -72.060    71.245     0.815   -65.125    98.447   -88.058
  11      91.425   -92.223     0.798    11.308  -128.306    -9.125
  12     -70.561    69.528     1.033   -64.280    99.205   -91.326
  13     -72.060    71.245     0.815   -65.125   -98.447    88.058
  14     -70.561    69.528     1.033   -64.280   -99.205    91.326
  15     -72.060    71.245     0.815   -65.125   -98.447    88.058
  16     -72.060    71.245     0.815    65.125   -98.447   -88.058
  17      91.425   -92.223     0.798    11.308   128.306     9.125
  18     -72.060    71.245     0.815   -65.125    98.447   -88.058
  19      91.425   -92.223     0.798   -11.308   128.306    -9.125
  20     -70.561    69.528     1.033    64.280   -99.205   -91.326
  21    -151.917   183.957   -32.041    -0.000  -177.511    -0.000
  22     -72.060    71.245     0.815    65.125    98.447    88.058
  23     -70.561    69.528     1.033   -64.280    99.205   -91.326
  24    -151.917   183.957   -32.041     0.000   177.511     0.000
  25     -70.561    69.528     1.033    64.280   -99.205   -91.326
  26      91.205   -91.169    -0.036   -11.342   128.188    -8.084
  27     -70.561    69.528     1.033    64.280    99.205    91.326
  28      91.425   -92.223     0.798    11.308   128.306     9.125
  29      91.205   -91.169    -0.036    11.342  -128.188    -8.084
  30     -70.561    69.528     1.033    64.280    99.205    91.326
  31    -150.244   182.710   -32.466    -0.000  -175.162    -0.000
  32    -150.244   182.710   -32.466    -0.000  -175.162     0.000
  33      91.205   -91.169    -0.036    11.342   128.188     8.084
  34      91.425   -92.223     0.798   -11.308  -128.306     9.125
  35      91.425   -92.223     0.798   -11.308  -128.306     9.125
  36      91.425   -92.223     0.798   -11.308   128.306    -9.125
  37    -150.244   182.710   -32.466    -0.000   175.162    -0.000
  38      91.205   -91.169    -0.036   -11.342  -128.188     8.084
  39     -72.060    71.245     0.815    65.125   -98.447   -88.058
  40      91.205   -91.169    -0.036    11.342  -128.188    -8.084
  41    -117.145   149.203   -32.058     0.988   117.809     1.149
  42    -117.145   149.203   -32.058    -0.988   117.809    -1.149
  43    -117.145   149.203   -32.058     0.988  -117.809    -1.149
  44    -117.145   149.203   -32.058     0.988  -117.809    -1.149
  45    -117.145   149.203   -32.058    -0.988  -117.809     1.149
  46    -117.145   149.203   -32.058    -0.988  -117.809     1.149
  47    -117.145   149.203   -32.058    -0.988   117.809    -1.149
  48    -117.145   149.203   -32.058     0.988   117.809     1.149
```

At Ta1, atom 41 of the table, the tensor's principal values are 47.54, 139.89 and -187.43 V/Å². As 1 V/Å² is 10²⁰ V/m², Vzz = -18.743×10²¹ V/m², and η = |4.754 − (13.989)|/18.743 = 0.49. Its coupling is C_Q = eQVzz/h = 0.02418 × (3170) × (-18.743) = -1436.654 MHz.

| Site | Atoms | Vzz (10²¹ V/m²) | η |
| --- | --- | --- | --- |
| Br1 | 8 | +17.693 ± 0.543 | 0.00 ± <0.01 |
| Br2 | 8 | +17.382 ± 0.598 | 0.61 ± 0.05 |
| Br3 | 8 | +17.521 ± 0.658 | 0.59 ± 0.05 |
| Br4 | 4 | -28.360 ± 0.427 | 0.31 ± 0.01 |
| Br5 | 8 | +17.730 ± 0.565 | 0.02 ± <0.01 |
| Br6 | 4 | -28.010 ± 0.394 | 0.32 ± 0.01 |
| Ta1 | 8 | -18.743 ± 1.243 | 0.49 ± <0.01 |

| Site | Nucleus | C_Q (MHz) | Lines with no applied or hyperfine field (MHz) |
| --- | --- | --- | --- |
| Br1 | ⁷⁹Br | +132.1 ± 4.0 | 66.0 |
| Br2 | ⁷⁹Br | +129.7 ± 4.5 | 68.8 |
| Br3 | ⁷⁹Br | +130.8 ± 4.9 | 69.1 |
| Br4 | ⁷⁹Br | -211.7 ± 3.2 | 107.5 |
| Br5 | ⁷⁹Br | +132.3 ± 4.2 | 66.2 |
| Br6 | ⁷⁹Br | -209.1 ± 2.9 | 106.3 |
| Ta1 | ¹⁸¹Ta | -1436.7 ± 95.3 | 168.3, 189.9, 300.1 |

## TaSeBr9, a competing phase

Within 0.02 Å its space group is P21/m, and its cell of 22 atoms has these vectors in Å, which fix x, y and z: a₁ = (-6.5233, 0.0000, 0.0213); a₂ = (2.2037, 0.0000, -9.4273); a₃ = (0.0000, -11.4495, 0.0000). Each atom's number in VASP's tables for this cell (a supercell has its own), its site and its fractional coordinates are:

```
  1 Se1   0.27250 0.56578 0.75000
  2 Se1   0.72750 0.43422 0.25000
  3 Br1   0.95506 0.66207 0.40315
  4 Br1   0.04494 0.33793 0.90315
  5 Br1   0.04494 0.33793 0.59685
  6 Br1   0.95506 0.66207 0.09685
  7 Br2   0.21245 0.97692 0.25000
  8 Br2   0.78755 0.02308 0.75000
  9 Br3   0.00780 0.31691 0.25000
 10 Br3   0.99220 0.68309 0.75000
 11 Br4   0.48768 0.65388 0.25000
 12 Br4   0.51232 0.34612 0.75000
 13 Br5   0.73310 0.96458 0.09069
 14 Br5   0.26690 0.03542 0.59069
 15 Br5   0.26690 0.03542 0.90931
 16 Br5   0.73310 0.96458 0.40931
 17 Br6   0.52818 0.31167 0.09293
 18 Br6   0.47182 0.68833 0.59293
 19 Br6   0.47182 0.68833 0.90707
 20 Br6   0.52818 0.31167 0.40707
 21 Ta1   0.14778 0.16706 0.75000
 22 Ta1   0.85222 0.83294 0.25000
```

| Site | Atoms in the cell | Neighbours (within 1.2 times either atom's nearest, as they are or scaled by covalent radii, with no atom but hydrogen between; a cation among anions lists only those) |
| --- | --- | --- |
| Se1 | 2 | 3 Br at 2.36–2.37 Å; 3 Br at 2.92–2.94 Å |
| Br1 | 4 | 1 Ta at 2.60 Å; 1 Se at 2.94 Å |
| Br2 | 2 | 1 Ta at 2.44 Å |
| Br3 | 2 | 1 Se at 2.36 Å |
| Br4 | 2 | 1 Ta at 2.60 Å; 1 Se at 2.92 Å |
| Br5 | 4 | 1 Ta at 2.45 Å |
| Br6 | 4 | 1 Se at 2.37 Å |
| Ta1 | 2 | 6 Br at 2.44–2.60 Å |

The main run is in r²SCAN, on a 4×3×2 mesh of k-points. Its settings, its last cycles and its gradients are:

```
ENCUT = 600
LASPH = True
EDIFF = 4.4e-06
ISMEAR = 0
SIGMA = 0.03
METAGGA = R2SCAN
LEFG = True

       N       E                     dE             d eps       ncg     rms          rms(c)
DAV:   6    -0.384175650224E+03   -0.57612E-04   -0.39772E-03  3296   0.170E-01    0.964E-02
DAV:   7    -0.384175635722E+03    0.14502E-04   -0.30318E-04  3232   0.529E-02    0.278E-02
DAV:   8    -0.384175634216E+03    0.15059E-05   -0.40101E-05  3024   0.174E-02
   1 F= -.38417563E+03 E0= -.38417563E+03  d E =-.132711E-30

Electric field gradients (V/A^2)
---------------------------------------------------------------------
 ion       V_xx      V_yy      V_zz      V_xy      V_xz      V_yz
---------------------------------------------------------------------
   1      52.217    44.791   -97.008    -0.000    -3.387    -0.000
   2      52.217    44.791   -97.008     0.000    -3.387     0.000
   3    -134.154    39.281    94.873   151.954   -28.289   -44.249
   4    -134.154    39.281    94.873  -151.954   -28.289    44.249
   5    -134.154    39.281    94.873   151.954   -28.289   -44.249
   6    -134.154    39.281    94.873  -151.954   -28.289    44.249
   7      66.248   -77.745    11.497     0.000   116.081    -0.000
   8      66.248   -77.745    11.497    -0.000   116.081    -0.000
   9     513.890  -365.500  -148.390    -0.000  -436.947    -0.000
  10     513.890  -365.500  -148.390    -0.000  -436.947    -0.000
  11     118.039  -222.346   104.307    -0.000    41.327    -0.000
  12     118.039  -222.346   104.307    -0.000    41.327     0.000
  13     -46.070    50.834    -4.764    75.635   -61.722   -96.717
  14     -46.070    50.834    -4.764   -75.635   -61.722    96.717
  15     -46.070    50.834    -4.764    75.635   -61.722   -96.717
  16     -46.070    50.834    -4.764   -75.635   -61.722    96.717
  17    -150.807   281.800  -130.993   370.842   232.478   399.198
  18    -150.807   281.800  -130.993  -370.842   232.478  -399.198
  19    -150.807   281.800  -130.993   370.842   232.478   399.198
  20    -150.807   281.800  -130.993  -370.842   232.478  -399.198
  21     -11.129    -9.305    20.434    -0.000   -17.031     0.000
  22     -11.129    -9.305    20.434     0.000   -17.031    -0.000
```

For an error bar it is repeated in LAK, on a 4×3×2 mesh of k-points. Its settings, its last cycles and its gradients are:

```
ENCUT = 600
LASPH = True
EDIFF = 4.4e-06
ISMEAR = 0
SIGMA = 0.03
METAGGA = LAK
LEFG = True

       N       E                     dE             d eps       ncg     rms          rms(c)
DAV:   9     0.420857610944E+03    0.20312E-04   -0.35616E-04  3226   0.640E-02    0.269E-01
DAV:  10     0.420857598095E+03   -0.12849E-04   -0.54533E-05  3106   0.276E-02    0.596E-02
DAV:  11     0.420857598239E+03    0.14431E-06   -0.85616E-06  1892   0.128E-02
   1 F= 0.42085760E+03 E0= 0.42085760E+03  d E =-.222030E-16

Electric field gradients (V/A^2)
---------------------------------------------------------------------
 ion       V_xx      V_yy      V_zz      V_xy      V_xz      V_yz
---------------------------------------------------------------------
   1      62.440    55.547  -117.987    -0.000    -3.950    -0.000
   2      62.440    55.547  -117.987     0.000    -3.950     0.000
   3    -127.799    40.128    87.671   147.129   -33.724   -54.331
   4    -127.799    40.128    87.671  -147.129   -33.724    54.331
   5    -127.799    40.128    87.671   147.129   -33.724   -54.331
   6    -127.799    40.128    87.671  -147.129   -33.724    54.331
   7      70.570   -80.879    10.308     0.000   120.349     0.000
   8      70.570   -80.879    10.308    -0.000   120.349    -0.000
   9     522.520  -368.531  -153.989    -0.000  -441.055    -0.000
  10     522.520  -368.531  -153.989    -0.000  -441.055    -0.000
  11     114.637  -212.152    97.515    -0.000    53.382    -0.000
  12     114.637  -212.152    97.515    -0.000    53.382     0.000
  13     -46.730    53.488    -6.758    78.931   -63.321  -100.841
  14     -46.730    53.488    -6.758   -78.931   -63.321   100.841
  15     -46.730    53.488    -6.758    78.931   -63.321  -100.841
  16     -46.730    53.488    -6.758   -78.931   -63.321   100.841
  17    -151.021   287.427  -136.406   376.664   234.719   402.915
  18    -151.021   287.427  -136.406  -376.664   234.719  -402.915
  19    -151.021   287.427  -136.406   376.664   234.719   402.915
  20    -151.021   287.427  -136.406  -376.664   234.719  -402.915
  21     -10.520    -9.623    20.143    -0.000   -18.179     0.000
  22     -10.520    -9.623    20.143     0.000   -18.179    -0.000
```

At Ta1, atom 21 of the table, the tensor's principal values are -9.30, -18.57 and 27.87 V/Å². As 1 V/Å² is 10²⁰ V/m², Vzz = 2.787×10²¹ V/m², and η = |-0.930 − (-1.857)|/2.787 = 0.33. Its coupling is C_Q = eQVzz/h = 0.02418 × (3170) × (2.787) = 213.634 MHz.

| Site | Atoms | Vzz (10²¹ V/m²) | η |
| --- | --- | --- | --- |
| Se1 | 2 | -9.708 ± 2.099 | 0.08 ± 0.02 |
| Br1 | 4 | -22.241 ± 0.916 | 0.49 ± 0.13 |
| Br2 | 2 | +15.814 ± 0.636 | 0.02 ± <0.01 |
| Br3 | 2 | +73.100 ± 0.910 | 0.00 ± <0.01 |
| Br4 | 2 | -22.235 ± 1.019 | 0.38 ± 0.13 |
| Br5 | 4 | +16.811 ± 0.668 | 0.09 ± 0.01 |
| Br6 | 4 | +73.986 ± 0.960 | 0.02 ± <0.01 |
| Ta1 | 2 | +2.787 ± 0.072 | 0.33 ± 0.01 |

| Site | Nucleus | C_Q (MHz) | Lines with no applied or hyperfine field (MHz) |
| --- | --- | --- | --- |
| Br1 | ⁷⁹Br | -166.0 ± 6.8 | 86.3 |
| Br2 | ⁷⁹Br | +118.0 ± 4.8 | 59.0 |
| Br3 | ⁷⁹Br | +545.6 ± 6.8 | 272.8 |
| Br4 | ⁷⁹Br | -166.0 ± 7.6 | 84.9 |
| Br5 | ⁷⁹Br | +125.5 ± 5.0 | 62.8 |
| Br6 | ⁷⁹Br | +552.3 ± 7.2 | 276.1 |
| Ta1 | ¹⁸¹Ta | +213.6 ± 5.5 | 20.4, 29.1, 45.3 |

## LuBr3, a competing phase

Within 0.02 Å its space group is C2/m, and its cell of 8 atoms has these vectors in Å, which fix x, y and z: a₁ = (-2.2959, 0.0000, 6.3611); a₂ = (3.4590, -5.9824, 0.0031); a₃ = (3.4590, 5.9824, 0.0031). Each atom's number in VASP's tables for this cell (a supercell has its own), its site and its fractional coordinates are:

```
  1 Br1   0.75487 0.41898 0.07071
  2 Br1   0.75487 0.07071 0.41898
  3 Br2   0.24997 0.23035 0.23035
  4 Br2   0.75004 0.76965 0.76965
  5 Br1   0.24513 0.92929 0.58102
  6 Br1   0.24513 0.58102 0.92929
  7 Lu1   0.00000 0.83359 0.16641
  8 Lu1   0.00000 0.16641 0.83359
```

| Site | Atoms in the cell | Neighbours (within 1.2 times either atom's nearest, as they are or scaled by covalent radii, with no atom but hydrogen between; a cation among anions lists only those) |
| --- | --- | --- |
| Br1 | 4 | 2 Lu at 2.74 Å |
| Br2 | 2 | 2 Lu at 2.75 Å |
| Lu1 | 2 | 6 Br at 2.74 Å |

The main run is in r²SCAN, on a 4×4×4 mesh of k-points. Its settings, its last cycles and its gradients are:

```
ENCUT = 600
LASPH = True
EDIFF = 1.6e-06
ISMEAR = 0
SIGMA = 0.03
METAGGA = R2SCAN
LEFG = True

       N       E                     dE             d eps       ncg     rms          rms(c)
DAV:   6    -0.172415271461E+03    0.10859E-03   -0.14099E-04  4296   0.115E-01    0.114E-02
DAV:   7    -0.172415326781E+03   -0.55320E-04   -0.17637E-05  3920   0.284E-02    0.457E-03
DAV:   8    -0.172415328210E+03   -0.14294E-05   -0.50186E-06  2712   0.364E-02
   1 F= -.17241533E+03 E0= -.17241533E+03  d E =-.455082E-43

Electric field gradients (V/A^2)
---------------------------------------------------------------------
 ion       V_xx      V_yy      V_zz      V_xy      V_xz      V_yz
---------------------------------------------------------------------
   1      36.682   -27.963    -8.719   -56.258   -38.802   -65.535
   2      36.682   -27.963    -8.719    56.258   -38.802    65.535
   3     -64.750    68.046    -3.296    -0.000    76.994     0.000
   4     -64.750    68.046    -3.296     0.000    76.994     0.000
   5      36.682   -27.963    -8.719    56.258   -38.802    65.535
   6      36.682   -27.963    -8.719   -56.258   -38.802   -65.535
   7      -2.046    -4.469     6.515    -0.000     0.739     0.000
   8      -2.046    -4.469     6.515    -0.000     0.739    -0.000
```

For an error bar it is repeated in LAK, on a 4×4×4 mesh of k-points. Its settings, its last cycles and its gradients are:

```
ENCUT = 600
LASPH = True
EDIFF = 1.6e-06
ISMEAR = 0
SIGMA = 0.03
METAGGA = LAK
LEFG = True

       N       E                     dE             d eps       ncg     rms          rms(c)
DAV:   6     0.197003367372E+03    0.61502E-05   -0.29066E-04  4400   0.120E-01    0.240E-02
DAV:   7     0.197003299066E+03   -0.68306E-04   -0.73364E-05  3584   0.526E-02    0.543E-03
DAV:   8     0.197003299091E+03    0.24655E-07   -0.52074E-06  3136   0.342E-02
   1 F= 0.19700330E+03 E0= 0.19700330E+03  d E =-.476063E-37

Electric field gradients (V/A^2)
---------------------------------------------------------------------
 ion       V_xx      V_yy      V_zz      V_xy      V_xz      V_yz
---------------------------------------------------------------------
   1      36.877   -27.047    -9.830   -55.641   -37.841   -63.817
   2      36.877   -27.047    -9.830    55.641   -37.841    63.817
   3     -63.790    67.590    -3.800     0.000    75.026    -0.000
   4     -63.790    67.590    -3.800     0.000    75.026    -0.000
   5      36.877   -27.047    -9.830    55.641   -37.841    63.817
   6      36.877   -27.047    -9.830   -55.641   -37.841   -63.817
   7      -1.981    -4.663     6.644    -0.000     0.775     0.000
   8      -1.981    -4.663     6.644    -0.000     0.775    -0.000
```

At Lu1, atom 7 of the table, the tensor's principal values are -2.11, -4.47 and 6.58 V/Å². As 1 V/Å² is 10²⁰ V/m², Vzz = 0.658×10²¹ V/m², and η = |-0.211 − (-0.447)|/0.658 = 0.36. Its coupling is C_Q = eQVzz/h = 0.02418 × (3490) × (0.658) = 55.513 MHz.

| Site | Atoms | Vzz (10²¹ V/m²) | η |
| --- | --- | --- | --- |
| Br1 | 4 | -11.506 ± 0.232 | 0.20 ± 0.02 |
| Br2 | 2 | -11.692 ± 0.233 | 0.16 ± 0.02 |
| Lu1 | 2 | +0.658 ± 0.013 | 0.36 ± 0.03 |

| Site | Nucleus | C_Q (MHz) | Lines with no applied or hyperfine field (MHz) |
| --- | --- | --- | --- |
| Br1 | ⁷⁹Br | -85.9 ± 1.7 | 43.2 |
| Br2 | ⁷⁹Br | -87.3 ± 1.7 | 43.8 |
| Lu1 | ¹⁷⁵Lu | +55.5 ± 1.1 | 5.5, 7.5, 11.7 |

## Pictures

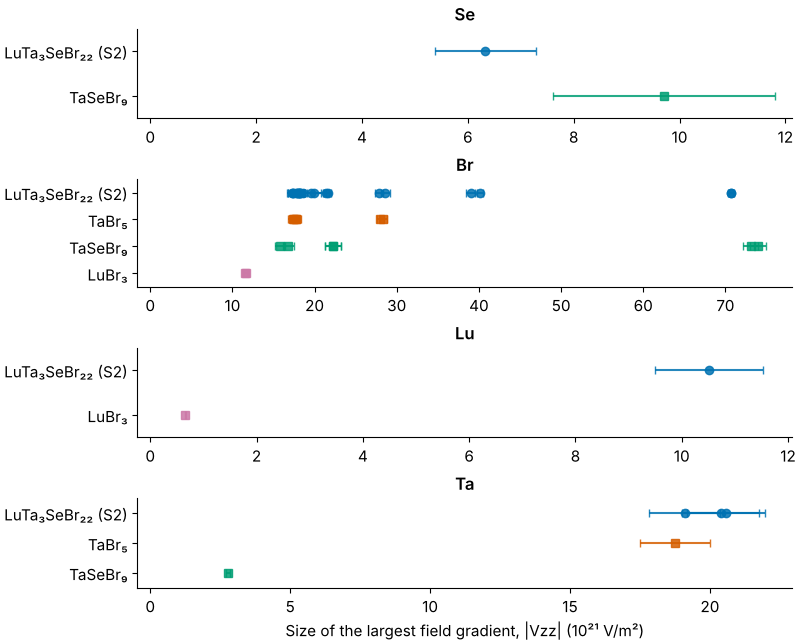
The size of the largest principal field gradient, |Vzz|, at each site of LuTa3SeBr22 (S2), as circles, and of its competing phases, as squares, in VASP's r²SCAN. A bar is the change to LAK. Each element has its own scale.

## Wall times

Each is the whole time from the start to the converged result. Like runs can differ several times over from one machine to another.

```
VASP, r²SCAN, field gradients, LuTa3SeBr22 (S2), 27 atoms, 600 eV, 4×4×2 k-points: 18.5 min on 16 virtual CPU cores (AMD EPYC)
VASP, LAK, field gradients, LuTa3SeBr22 (S2), 27 atoms, 600 eV, 4×4×2 k-points: 23.6 min on 16 virtual CPU cores (Intel(R) Xeon(R) Processor)
VASP, r²SCAN, field gradients, TaBr5, 48 atoms, 600 eV, 4×2×2 k-points: 21.6 min on 16 virtual CPU cores (Intel(R) Xeon(R) Processor)
VASP, LAK, field gradients, TaBr5, 48 atoms, 600 eV, 4×2×2 k-points: 22.6 min on 16 virtual CPU cores (AMD EPYC)
VASP, r²SCAN, field gradients, TaSeBr9, 22 atoms, 600 eV, 4×3×2 k-points: 3.8 min on 16 virtual CPU cores (AMD EPYC)
VASP, LAK, field gradients, TaSeBr9, 22 atoms, 600 eV, 4×3×2 k-points: 4.3 min on 16 virtual CPU cores (Intel(R) Xeon(R) Processor)
VASP, r²SCAN, field gradients, LuBr3, 8 atoms, 600 eV, 4×4×4 k-points: 2.4 min on 16 virtual CPU cores (Intel(R) Xeon(R) Processor @ 2.80GHz)
VASP, LAK, field gradients, LuBr3, 8 atoms, 600 eV, 4×4×4 k-points: 1.2 min on 16 virtual CPU cores (AMD EPYC)
```

Further known sources of error: the PAW files or their frozen cores.
